# Bound pairs of defects: RbCu2BO3, polymorph S3

The nominal charges in RbCu2BO3 are Rb +1, Cu +1, B +3 and O -2.

Defects of opposite charge attract, and two antisites that undo each other can sit side by side. So the cheapest neutral exchanges or pairs of vacancies were put in one cell and relaxed, the first on its chosen site and the second on the nearest site of its kind. A vacancy near its own interstitial wasn't tried. Such a pair may heal, but where it doesn't it can be much cheaper than the two apart. Such a cell is neutral, but its dipole still meets its images. That is taken away as for two point charges, of the size that the two have when apart, in the static permittivity, and half of it joins the error bar, taken at their nominal charges if those are larger.

The supercell of 84 atoms, the settings of VASP's r²SCAN+rVV10, the formation energy and the crystal's chemical potentials are those of the native point defects. There the perfect cell's energy was −838.3651 eV, and HSE06's band edges gave E_v = 0.355 eV and a gap of 3.01 eV.

## The Cu-on-Rb antisite with the Rb-on-Cu antisite

The two sites are 3.43 Å apart in the perfect crystal. VASP printed this energy after each step of the relaxation, in eV, and then these last iterations.

```
   1 F= -.82397963E+03 E0= -.82397963E+03  d E =-.827626E-11
   1 F= -.82990276E+03 E0= -.82990276E+03  d E =-.829903E+03
   2 F= -.83253732E+03 E0= -.83253732E+03  d E =-.832537E+03
   3 F= -.83398111E+03 E0= -.83398111E+03  d E =-.833981E+03
   4 F= -.83488641E+03 E0= -.83488641E+03  d E =-.834886E+03
   5 F= -.83535520E+03 E0= -.83535520E+03  d E =-.835355E+03
   6 F= -.83563459E+03 E0= -.83563459E+03  d E =-.835635E+03
   7 F= -.83552612E+03 E0= -.83552612E+03  d E =-.835526E+03
   8 F= -.83583488E+03 E0= -.83583488E+03  d E =-.835835E+03
   9 F= -.83580985E+03 E0= -.83580985E+03  d E =-.835810E+03
  10 F= -.83593307E+03 E0= -.83593307E+03  d E =-.835933E+03
  11 F= -.83578171E+03 E0= -.83578171E+03  d E =-.835782E+03
  12 F= -.83595332E+03 E0= -.83595332E+03  d E =-.835953E+03
  13 F= -.83602229E+03 E0= -.83602229E+03  d E =-.836022E+03
  14 F= -.83599600E+03 E0= -.83599600E+03  d E =-.835996E+03
  15 F= -.83607734E+03 E0= -.83607734E+03  d E =-.836077E+03
  16 F= -.83603500E+03 E0= -.83603500E+03  d E =-.836035E+03
  17 F= -.83610940E+03 E0= -.83610940E+03  d E =-.836109E+03
  18 F= -.83611512E+03 E0= -.83611512E+03  d E =-.836115E+03
  19 F= -.83612593E+03 E0= -.83612593E+03  d E =-.836126E+03
  20 F= -.83612751E+03 E0= -.83612751E+03  d E =-.836128E+03
  21 F= -.83613818E+03 E0= -.83613818E+03  d E =-.836138E+03
  22 F= -.83613794E+03 E0= -.83613794E+03  d E =-.836138E+03
  23 F= -.83614880E+03 E0= -.83614880E+03  d E =-.836149E+03
  24 F= -.83614369E+03 E0= -.83614369E+03  d E =-.836144E+03
  25 F= -.83615761E+03 E0= -.83615761E+03  d E =-.836158E+03
  26 F= -.83614882E+03 E0= -.83614882E+03  d E =-.836149E+03
  27 F= -.83616636E+03 E0= -.83616636E+03  d E =-.836166E+03
  28 F= -.83615756E+03 E0= -.83615756E+03  d E =-.836158E+03
  29 F= -.83617348E+03 E0= -.83617348E+03  d E =-.836173E+03
  30 F= -.83615417E+03 E0= -.83615417E+03  d E =-.836154E+03
  31 F= -.83618201E+03 E0= -.83618201E+03  d E =-.836182E+03
  32 F= -.83615469E+03 E0= -.83615469E+03  d E =-.836155E+03
  33 F= -.83618885E+03 E0= -.83618885E+03  d E =-.836189E+03
  34 F= -.83618618E+03 E0= -.83618618E+03  d E =-.836186E+03
  35 F= -.83619387E+03 E0= -.83619387E+03  d E =-.836194E+03
  36 F= -.83618785E+03 E0= -.83618785E+03  d E =-.836188E+03
  37 F= -.83619890E+03 E0= -.83619890E+03  d E =-.836199E+03
  38 F= -.83618656E+03 E0= -.83618656E+03  d E =-.836187E+03
  39 F= -.83620205E+03 E0= -.83620205E+03  d E =-.836202E+03
  40 F= -.83618577E+03 E0= -.83618577E+03  d E =-.836186E+03
  41 F= -.83620623E+03 E0= -.83620623E+03  d E =-.836206E+03
  42 F= -.83618579E+03 E0= -.83618579E+03  d E =-.836186E+03
  43 F= -.83620901E+03 E0= -.83620901E+03  d E =-.836209E+03
  44 F= -.83620509E+03 E0= -.83620509E+03  d E =-.836205E+03
  45 F= -.83621082E+03 E0= -.83621082E+03  d E =-.836211E+03
  46 F= -.83620386E+03 E0= -.83620386E+03  d E =-.836204E+03
  47 F= -.83621263E+03 E0= -.83621263E+03  d E =-.836213E+03
  48 F= -.83620555E+03 E0= -.83620555E+03  d E =-.836206E+03
  49 F= -.83621410E+03 E0= -.83621410E+03  d E =-.836214E+03
  50 F= -.83620648E+03 E0= -.83620648E+03  d E =-.836206E+03
   1 F= -.83620648E+03 E0= -.83620648E+03  d E =-.162142E-20

       N       E                     dE             d eps       ncg     rms          rms(c)
DAV:   1    -0.836206488786E+03   -0.83621E+03   -0.38157E-04   392   0.302E-01    0.416E-02
DAV:   2    -0.836206482386E+03    0.64000E-05   -0.65512E-04   424   0.373E-01    0.304E-02
DAV:   3    -0.836206467507E+03    0.14879E-04   -0.15576E-04   344   0.151E-01    0.111E-02
DAV:   4    -0.836206476047E+03   -0.85402E-05   -0.82207E-05   336   0.276E-02
   1 F= -.83620648E+03 E0= -.83620648E+03  d E =-.162142E-20

  free  energy   TOTEN  =      -836.20647605 eV
  energy  without entropy=     -836.20647605  energy(sigma->0) =     -836.20647605
```

With the other k-point the same atoms gave this.

```
   1 F= -.83621371E+03 E0= -.83621371E+03  d E =-.142208E-26
```

Among the native defects, the two relaxed states gave these values.

| State | E_defect − E_perfect (eV) | Far atoms' constant (V) | E_corr (eV) | E_f against the pure elements, at E_F = 0 (eV) |
|---|---|---|---|---|
| Cu-on-Rb antisite at 0 | 6.429 | 0.000 | 0.000 | 3.33 |
| Rb-on-Cu antisite at 0 | −4.557 | 0.000 | 0.000 | −1.45 |

The pair's cell lies −836.2065 − (−838.3651) = 2.159 eV from the perfect one, and its largest force ended at 0.239 eV/Å. The relaxation and the second sampling of k took 90 min of wall time on 16 CPU cores. Far apart the two are cheapest at charges 0 and 0, where they cost (6.429) + (0.000) + (−4.557) + (0.000) = 1.872 eV, counting each one's difference and its correction. Their binding energy is 1.872 − (2.159) = −0.29 ± 0.03 eV, where a positive value means that they attract. The error bar covers the k-points, the corrections and the three relaxations, and leaves out strain between images and the functional. An exchange adds and removes nothing, so the pair costs 2.16 eV under any conditions.

## The B-on-Cu antisite with the Cu-on-B antisite

The two sites are 2.87 Å apart in the perfect crystal. VASP printed this energy after each step of the relaxation, in eV, and then these last iterations.

```
   1 F= -.81541377E+03 E0= -.81541377E+03  d E =-.216479E-30
   1 F= -.82769804E+03 E0= -.82769804E+03  d E =-.827698E+03
   2 F= -.83030609E+03 E0= -.83030609E+03  d E =-.830306E+03
   3 F= -.83235994E+03 E0= -.83235994E+03  d E =-.832360E+03
   4 F= -.83307803E+03 E0= -.83307803E+03  d E =-.833078E+03
   5 F= -.83316288E+03 E0= -.83316288E+03  d E =-.833163E+03
   6 F= -.83382670E+03 E0= -.83382670E+03  d E =-.833827E+03
   7 F= -.83343320E+03 E0= -.83343320E+03  d E =-.833433E+03
   8 F= -.83420643E+03 E0= -.83420643E+03  d E =-.834206E+03
   9 F= -.83402428E+03 E0= -.83402428E+03  d E =-.834024E+03
  10 F= -.83435959E+03 E0= -.83435959E+03  d E =-.834360E+03
  11 F= -.83432756E+03 E0= -.83432756E+03  d E =-.834328E+03
  12 F= -.83445048E+03 E0= -.83445048E+03  d E =-.834450E+03
  13 F= -.83454131E+03 E0= -.83454131E+03  d E =-.834541E+03
  14 F= -.83453165E+03 E0= -.83453165E+03  d E =-.834532E+03
  15 F= -.83464611E+03 E0= -.83464611E+03  d E =-.834646E+03
  16 F= -.83466003E+03 E0= -.83466003E+03  d E =-.834660E+03
  17 F= -.83479831E+03 E0= -.83479831E+03  d E =-.834798E+03
  18 F= -.83465397E+03 E0= -.83465397E+03  d E =-.834654E+03
  19 F= -.83491159E+03 E0= -.83491159E+03  d E =-.834912E+03
  20 F= -.83491876E+03 E0= -.83491876E+03  d E =-.834919E+03
  21 F= -.83482230E+03 E0= -.83482230E+03  d E =-.834822E+03
  22 F= -.83503797E+03 E0= -.83503797E+03  d E =-.835038E+03
  23 F= -.83498992E+03 E0= -.83498992E+03  d E =-.834990E+03
  24 F= -.83509291E+03 E0= -.83509291E+03  d E =-.835093E+03
  25 F= -.83516002E+03 E0= -.83516002E+03  d E =-.835160E+03
  26 F= -.83513514E+03 E0= -.83513514E+03  d E =-.835135E+03
  27 F= -.83521395E+03 E0= -.83521395E+03  d E =-.835214E+03
  28 F= -.83521984E+03 E0= -.83521984E+03  d E =-.835220E+03
  29 F= -.83525945E+03 E0= -.83525945E+03  d E =-.835259E+03
  30 F= -.83524532E+03 E0= -.83524532E+03  d E =-.835245E+03
  31 F= -.83528404E+03 E0= -.83528404E+03  d E =-.835284E+03
  32 F= -.83518150E+03 E0= -.83518150E+03  d E =-.835181E+03
  33 F= -.83533622E+03 E0= -.83533622E+03  d E =-.835336E+03
  34 F= -.83529103E+03 E0= -.83529103E+03  d E =-.835291E+03
  35 F= -.83535702E+03 E0= -.83535702E+03  d E =-.835357E+03
  36 F= -.83535365E+03 E0= -.83535365E+03  d E =-.835354E+03
  37 F= -.83536541E+03 E0= -.83536541E+03  d E =-.835365E+03
  38 F= -.83535946E+03 E0= -.83535946E+03  d E =-.835359E+03
  39 F= -.83537139E+03 E0= -.83537139E+03  d E =-.835371E+03
  40 F= -.83536229E+03 E0= -.83536229E+03  d E =-.835362E+03
  41 F= -.83537818E+03 E0= -.83537818E+03  d E =-.835378E+03
  42 F= -.83536196E+03 E0= -.83536196E+03  d E =-.835362E+03
  43 F= -.83538657E+03 E0= -.83538657E+03  d E =-.835387E+03
  44 F= -.83537039E+03 E0= -.83537039E+03  d E =-.835370E+03
  45 F= -.83539240E+03 E0= -.83539240E+03  d E =-.835392E+03
  46 F= -.83537848E+03 E0= -.83537848E+03  d E =-.835378E+03
  47 F= -.83539497E+03 E0= -.83539497E+03  d E =-.835395E+03
  48 F= -.83537977E+03 E0= -.83537977E+03  d E =-.835380E+03
  49 F= -.83539695E+03 E0= -.83539695E+03  d E =-.835397E+03
  50 F= -.83538856E+03 E0= -.83538856E+03  d E =-.835389E+03
  51 F= -.83539816E+03 E0= -.83539816E+03  d E =-.835398E+03
  52 F= -.83539401E+03 E0= -.83539401E+03  d E =-.835394E+03
   1 F= -.83539399E+03 E0= -.83539399E+03  d E =-.604307E-22

       N       E                     dE             d eps       ncg     rms          rms(c)
DAV:   1    -0.835394004672E+03   -0.83539E+03   -0.45245E-04   408   0.240E-01    0.345E-02
DAV:   2    -0.835394002397E+03    0.22747E-05   -0.48501E-04   416   0.290E-01    0.300E-02
DAV:   3    -0.835393993199E+03    0.91979E-05   -0.10512E-04   336   0.117E-01    0.188E-02
DAV:   4    -0.835393990547E+03    0.26528E-05   -0.21234E-04   384   0.710E-02
   1 F= -.83539399E+03 E0= -.83539399E+03  d E =-.604307E-22

  free  energy   TOTEN  =      -835.39399055 eV
  energy  without entropy=     -835.39399055  energy(sigma->0) =     -835.39399055
```

With the other k-point the same atoms gave this.

```
   1 F= -.83542404E+03 E0= -.83542404E+03  d E =-.565605E-22
```

Among the native defects, the two relaxed states gave these values.

| State | E_defect − E_perfect (eV) | Far atoms' constant (V) | E_corr (eV) | E_f against the pure elements, at E_F = 0 (eV) |
|---|---|---|---|---|
| B-on-Cu antisite at 0 | 2.322 | 0.000 | 0.000 | −0.89 |
| Cu-on-B antisite at 0 | 2.441 | 0.000 | 0.000 | 5.65 |

The pair's cell lies −835.3940 − (−838.3651) = 2.971 eV from the perfect one, and its largest force ended at 0.123 eV/Å. The relaxation and the second sampling of k took 121 min of wall time on 16 CPU cores. Far apart the two are cheapest at charges 0 and 0, where they cost (2.322) + (0.000) + (2.441) + (0.000) = 4.763 eV, counting each one's difference and its correction. Their binding energy is 4.763 − (2.971) = 1.79 ± 0.08 eV, where a positive value means that they attract. The error bar covers the k-points, the corrections and the three relaxations, and leaves out strain between images and the functional. An exchange adds and removes nothing, so the pair costs 2.97 eV under any conditions.

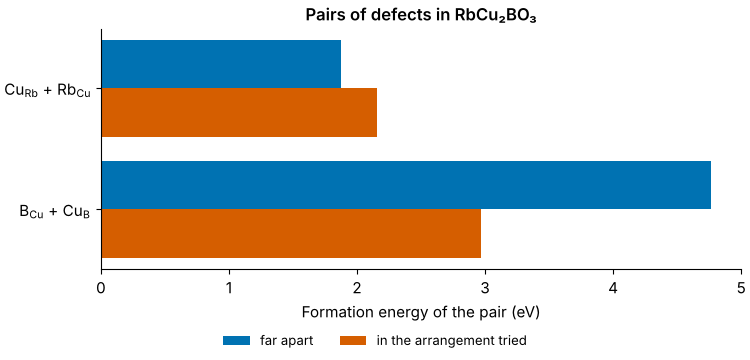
Each neutral pair's formation energy with its two defects far apart, and with the second on the nearest site of its kind to the first one's chosen site, which needn't be the closest pair in the crystal. The difference is their binding energy. A subscript is the site.

One arrangement of each pair was tried: the first defect on its chosen site, and the second on the nearest to that, which needn't be its own best. Another may bind more strongly.
